# The statistical mechanics of BeXe5Cl12

The nominal charges in BeXe5Cl12 are Be +2, Xe +2 and Cl -1. This works out the orderings within each of its polymorphs, which polymorph is lowest at each temperature, and whether it would split into other compounds. These energies come from a learned interatomic potential, not from DFT, and are for static structures at zero pressure. Heights are in meV per atom above the lowest state that the search found. A structure is given by its space group, its conventional cell in Å and degrees, and one atom of each site, with its Wyckoff position and fractional coordinates. Wave vectors and meshes refer to the primitive cell that was calculated, which isn't always the one printed. An atom's neighbours are those within 1.2 times the distance of its nearest, with each distance scaled by the two atoms' covalent radii, and any within the sum of those radii.

## Exchanges

The energy in eV to exchange two atoms and relax, from the cheapest to the dearest exchange tried:
In S1, in a cell of 36 atoms: Be with Xe, 3.07 to 10.31.
In S2, in a cell of 36 atoms: Be with Xe, 1.56 to 10.16.
In S3, in a cell of 36 atoms: Be with Xe, 1.85 to 5.52.
In S4, in a cell of 36 atoms: Be with Xe, 1.57 to 9.18.
In S5, in a cell of 36 atoms: Be with Xe, 1.47 to 10.22.
In S6, in a cell of 36 atoms: Be with Xe, 1.96 to 3.13.
In S7, in a cell of 36 atoms: Be with Xe, 1.48 to 10.11.
In S8, in a cell of 36 atoms: Be with Xe, 1.32 to 10.29.
In S9, in a cell of 36 atoms: Be with Xe, 1.49 to 3.63.
In S10, in a cell of 36 atoms: Be with Xe, 2.09 to 10.25.
In S11, in a cell of 36 atoms: Be with Xe, 1.45 to 10.19.
In S12, in a cell of 36 atoms: Be with Xe, 1.50 to 5.59.
In S3843, in a cell of 36 atoms: Be with Xe, -0.33 to 8.90.

## Framework F1

Framework F1 was taken from state S1. In its cell of 36 atoms, Be and Xe share sites, which gives 66 arrangements. With the shared sites taken as alike it has space group P1, and 1 symmetry operations map the cell on itself. Symmetry leaves 66 distinct ones, and all were relaxed. In 65 the atoms left the framework as they relaxed. Most random orderings don't keep this framework.

At 300 K, kT = 0.02585 eV. For F1, the 10 largest terms g exp(−ΔE/kT), with ΔE in eV for the cell of 36 atoms above its lowest ordering, and g the number of arrangements that an ordering stands for:
1 × exp(−0.0000/0.02585) = 1
1 × exp(−1.3053/0.02585) = 1.181e-22
1 × exp(−1.9937/0.02585) = 3.218e-34
1 × exp(−2.3310/0.02585) = 6.943e-40
1 × exp(−2.4681/0.02585) = 3.451e-42
1 × exp(−2.5999/0.02585) = 2.105e-44
1 × exp(−2.9716/0.02585) = 1.201e-50
1 × exp(−3.0282/0.02585) = 1.344e-51
1 × exp(−3.0662/0.02585) = 3.092e-52
1 × exp(−3.0777/0.02585) = 1.977e-52
The other 56 orderings add 0.
Z = 1, so F = −kT ln Z = 0.0000 eV for the cell, or 0.00 meV/atom. The mean ΔE is 0.0000 eV, so S = ln Z + ⟨ΔE⟩/kT = 0.000 + 0.000 = 0.000 k for the cell, against ln 66 = 4.190 k for a random arrangement.

At 900 K, kT = 0.07756 eV. For F1, the 10 largest terms g exp(−ΔE/kT), with ΔE in eV for the cell of 36 atoms above its lowest ordering, and g the number of arrangements that an ordering stands for:
1 × exp(−0.0000/0.07756) = 1
1 × exp(−1.3053/0.07756) = 4.906e-08
1 × exp(−1.9937/0.07756) = 6.853e-12
1 × exp(−2.3310/0.07756) = 8.855e-14
1 × exp(−2.4681/0.07756) = 1.511e-14
1 × exp(−2.5999/0.07756) = 2.761e-15
1 × exp(−2.9716/0.07756) = 2.29e-17
1 × exp(−3.0282/0.07756) = 1.103e-17
1 × exp(−3.0662/0.07756) = 6.762e-18
1 × exp(−3.0777/0.07756) = 5.826e-18
The other 56 orderings add 0.
Z = 1, so F = −kT ln Z = 0.0000 eV for the cell, or 0.00 meV/atom. The mean ΔE is 0.0000 eV, so S = ln Z + ⟨ΔE⟩/kT = 0.000 + 0.000 = 0.000 k for the cell, against ln 66 = 4.190 k for a random arrangement.

For F1 against temperature: the mean energy and the free energy of the arrangements (meV/atom above the lowest state, without vibrations), their entropy and heat capacity (k per atom), the lowest ordering's share, and the Warren–Cowley parameters of nearest shared sites (Be-Xe), which are negative where unlike neighbours are commoner than by chance. Where the atoms' sizes differ much, that shell can miss the longer bonds, and since the parameters are normalised by the overall composition they can then pass their usual bounds. An ordering's symmetry copies count as arrangements here. A random arrangement's entropy is 0.116 k per atom.
100 K: E 0.0, F 0.0, S 0.000, C 0.000, lowest 100%, α 1.00
200 K: E 0.0, F 0.0, S 0.000, C 0.000, lowest 100%, α 1.00
300 K: E 0.0, F 0.0, S 0.000, C 0.000, lowest 100%, α 1.00
450 K: E 0.0, F 0.0, S 0.000, C 0.000, lowest 100%, α 1.00
600 K: E 0.0, F 0.0, S 0.000, C 0.000, lowest 100%, α 1.00
750 K: E 0.0, F 0.0, S 0.000, C 0.000, lowest 100%, α 1.00
900 K: E 0.0, F 0.0, S 0.000, C 0.000, lowest 100%, α 1.00
1050 K: E 0.0, F 0.0, S 0.000, C 0.000, lowest 100%, α 1.00
1200 K: E 0.0, F 0.0, S 0.000, C 0.000, lowest 100%, α 1.00
1500 K: E 0.0, F 0.0, S 0.000, C 0.000, lowest 100%, α 1.00
1800 K: E 0.0, F 0.0, S 0.000, C 0.000, lowest 100%, α 1.00

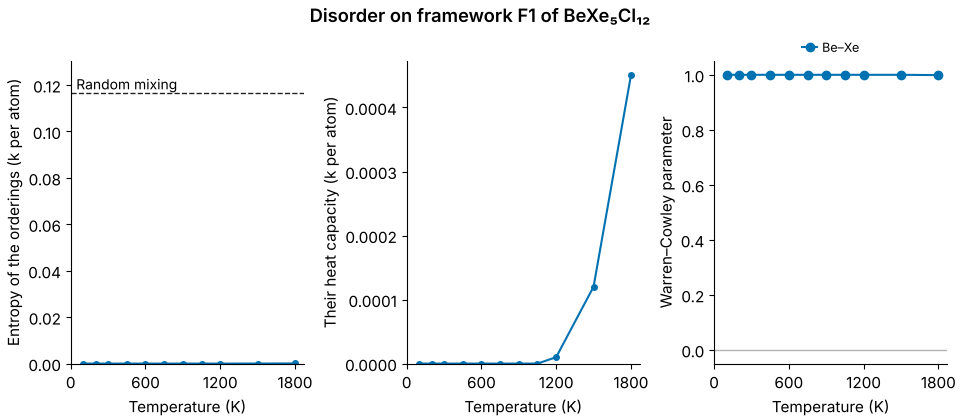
The orderings of framework F1 in equilibrium, without vibrations. Their entropy is 0.000 k per atom at 300 K and 0.000 at 900 K, against 0.116 for random mixing. A negative Warren–Cowley parameter means that unlike neighbours are commoner than by chance.

The lowest ordering of F1:
P1; a 5.124, b 15.381, c 17.071, α 77.8, β 85.5, γ 88.3
Be 0.792 0.494 0.516
Be 0.291 0.495 0.516
Xe 0.533 0.187 0.619
Xe 0.398 0.069 0.315
Xe 0.606 0.919 0.730
Xe 0.572 0.803 0.422
Xe 0.926 0.692 0.089
Xe 0.926 0.548 0.767
Xe 0.092 0.447 0.257
Xe 0.230 0.335 0.951
Xe 0.462 0.893 0.979
Xe 0.945 0.926 0.185
Cl 0.028 0.591 0.531
Cl 0.563 0.531 0.424
Cl 0.520 0.457 0.609
Cl 0.055 0.398 0.501
Cl 0.141 0.035 0.548
Cl 0.893 0.966 0.502
Cl 0.702 0.521 0.974
Cl 0.458 0.505 0.073
Cl 0.760 0.128 0.999
Cl 0.330 0.680 0.887
Cl 0.692 0.301 0.140
Cl 0.263 0.121 0.859
Cl 0.002 0.061 0.808
Cl 0.966 0.214 0.186
Cl 0.039 0.763 0.849
Cl 0.440 0.103 0.074
Cl 0.026 0.312 0.722
Cl 0.712 0.304 0.799
Cl 0.559 0.289 0.384
Cl 0.882 0.216 0.406
Cl 0.159 0.781 0.622
Cl 0.469 0.704 0.654
Cl 0.424 0.691 0.242
Cl 0.093 0.684 0.312
Be has 4 Cl at 2.01–2.02 Å; Cl–Cl contacts of 1.99 Å.
Volume 36.42 Å³/atom. Energy 0.0 meV/atom.

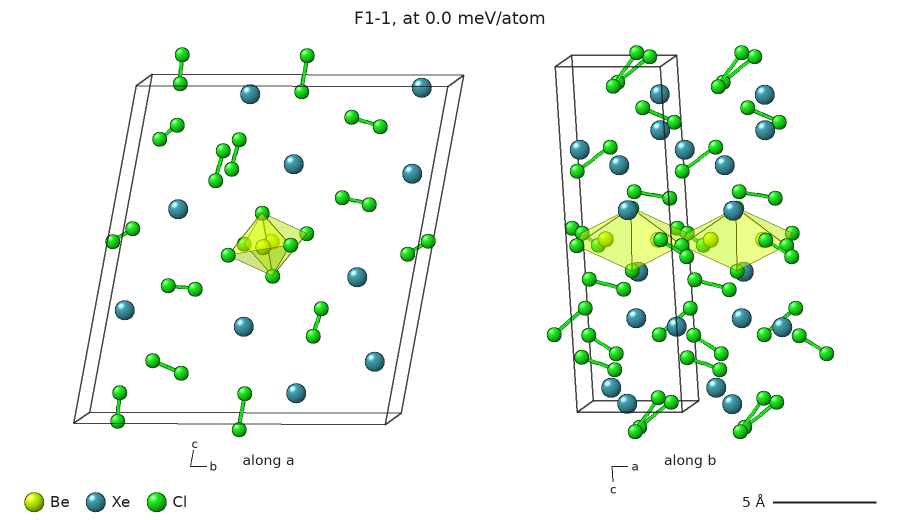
F1-1, at 0.0 meV/atom, seen along a (left) and along b (right), with its conventional cell outlined. Polyhedra are drawn round Be.

The special quasirandom structure of F1, relaxed:
P1; a 4.113, b 15.539, c 22.071, α 107.0, β 93.1, γ 96.2
Be 0.818 0.770 0.578
Be 0.891 0.220 0.011
Xe 0.636 0.471 0.596
Xe 0.092 0.558 0.451
Xe 0.917 0.162 0.341
Xe 0.233 0.017 0.630
Xe 0.456 0.896 0.257
Xe 0.079 0.675 0.976
Xe 0.210 0.522 0.235
Xe 0.711 0.485 0.796
Xe 0.639 0.922 0.001
Xe 0.204 0.960 0.815
Cl 0.570 0.800 0.519
Cl 0.047 0.739 0.639
Cl 0.668 0.384 0.326
Cl 0.237 0.305 0.462
Cl 0.435 0.115 0.476
Cl 0.589 0.994 0.461
Cl 0.223 0.410 0.007
Cl 0.423 0.440 0.934
Cl 0.193 0.126 0.993
Cl 0.674 0.585 0.102
Cl 0.021 0.271 0.828
Cl 0.981 0.136 0.144
Cl 0.129 0.033 0.171
Cl 0.747 0.168 0.764
Cl 0.927 0.701 0.155
Cl 0.592 0.211 0.935
Cl 0.443 0.295 0.247
Cl 0.865 0.299 0.091
Cl 0.173 0.303 0.678
Cl 0.900 0.229 0.599
Cl 0.012 0.825 0.389
Cl 0.731 0.711 0.340
Cl 0.436 0.722 0.841
Cl 0.622 0.718 0.759
Be has 2 or 3 Cl at 1.80–1.98 Å; Xe has 0 or 1 Cl at 3.06 Å; Cl–Cl contacts of 1.99–2.00 Å.
Volume 37.09 Å³/atom. Energy +103.5 meV/atom.

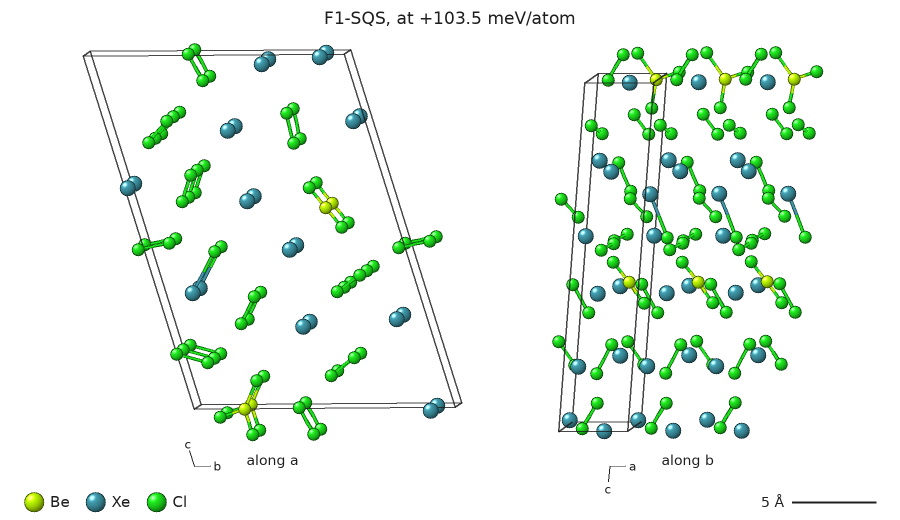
F1-SQS, at +103.5 meV/atom, seen along a (left) and along b (right), with its conventional cell outlined.

## Framework F2

Framework F2 was taken from state S3843. In its cell of 36 atoms, Be and Xe share sites, which gives 66 arrangements. With the shared sites taken as alike it has space group P1, and 1 symmetry operations map the cell on itself. Symmetry leaves 66 distinct ones, and all were relaxed. In 61 the atoms left the framework as they relaxed.

At 300 K, kT = 0.02585 eV. For F2, the 10 largest terms g exp(−ΔE/kT), with ΔE in eV for the cell of 36 atoms above its lowest ordering, and g the number of arrangements that an ordering stands for:
1 × exp(−0.0000/0.02585) = 1
1 × exp(−0.8504/0.02585) = 5.177e-15
1 × exp(−1.0430/0.02585) = 3.005e-18
1 × exp(−1.0498/0.02585) = 2.313e-18
1 × exp(−1.1989/0.02585) = 7.242e-21
1 × exp(−1.2199/0.02585) = 3.211e-21
1 × exp(−1.3590/0.02585) = 1.478e-23
1 × exp(−1.4355/0.02585) = 7.668e-25
1 × exp(−1.4408/0.02585) = 6.257e-25
1 × exp(−1.5015/0.02585) = 5.972e-26
The other 56 orderings add 0.
Z = 1, so F = −kT ln Z = 0.0000 eV for the cell, or 0.00 meV/atom. The mean ΔE is 0.0000 eV, so S = ln Z + ⟨ΔE⟩/kT = 0.000 + 0.000 = 0.000 k for the cell, against ln 66 = 4.190 k for a random arrangement.

At 900 K, kT = 0.07756 eV. For F2, the 10 largest terms g exp(−ΔE/kT), with ΔE in eV for the cell of 36 atoms above its lowest ordering, and g the number of arrangements that an ordering stands for:
1 × exp(−0.0000/0.07756) = 1
1 × exp(−0.8504/0.07756) = 1.73e-05
1 × exp(−1.0430/0.07756) = 1.443e-06
1 × exp(−1.0498/0.07756) = 1.323e-06
1 × exp(−1.1989/0.07756) = 1.935e-07
1 × exp(−1.2199/0.07756) = 1.475e-07
1 × exp(−1.3590/0.07756) = 2.454e-08
1 × exp(−1.4355/0.07756) = 9.153e-09
1 × exp(−1.4408/0.07756) = 8.553e-09
1 × exp(−1.5015/0.07756) = 3.909e-09
The other 56 orderings add 6.331e-09.
Z = 1, so F = −kT ln Z = 0.0000 eV for the cell, or 0.00 meV/atom. The mean ΔE is 0.0000 eV, so S = ln Z + ⟨ΔE⟩/kT = 0.000 + 0.000 = 0.000 k for the cell, against ln 66 = 4.190 k for a random arrangement.

For F2 against temperature: the mean energy and the free energy of the arrangements (meV/atom above the lowest state, without vibrations), their entropy and heat capacity (k per atom), the lowest ordering's share, and the Warren–Cowley parameters of nearest shared sites (Be-Xe), which are negative where unlike neighbours are commoner than by chance. Where the atoms' sizes differ much, that shell can miss the longer bonds, and since the parameters are normalised by the overall composition they can then pass their usual bounds. An ordering's symmetry copies count as arrangements here. A random arrangement's entropy is 0.116 k per atom.
100 K: E +146.3, F +146.3, S 0.000, C 0.000, lowest 100%, α 1.00; 100% has left the framework
200 K: E +146.3, F +146.3, S 0.000, C 0.000, lowest 100%, α 1.00; 100% has left the framework
300 K: E +146.3, F +146.3, S 0.000, C 0.000, lowest 100%, α 1.00; 100% has left the framework
450 K: E +146.3, F +146.3, S 0.000, C 0.000, lowest 100%, α 1.00; 100% has left the framework
600 K: E +146.3, F +146.3, S 0.000, C 0.000, lowest 100%, α 1.00; 100% has left the framework
750 K: E +146.3, F +146.3, S 0.000, C 0.000, lowest 100%, α 1.00; 100% has left the framework
900 K: E +146.3, F +146.3, S 0.000, C 0.000, lowest 100%, α 1.00; 100% has left the framework
1050 K: E +146.3, F +146.3, S 0.000, C 0.000, lowest 100%, α 1.00; 100% has left the framework
1200 K: E +146.3, F +146.3, S 0.000, C 0.001, lowest 100%, α 1.00; 100% has left the framework
1500 K: E +146.3, F +146.3, S 0.001, C 0.004, lowest 100%, α 0.99; 100% has left the framework
1800 K: E +146.5, F +146.2, S 0.002, C 0.009, lowest 99%, α 0.98; 100% has left the framework

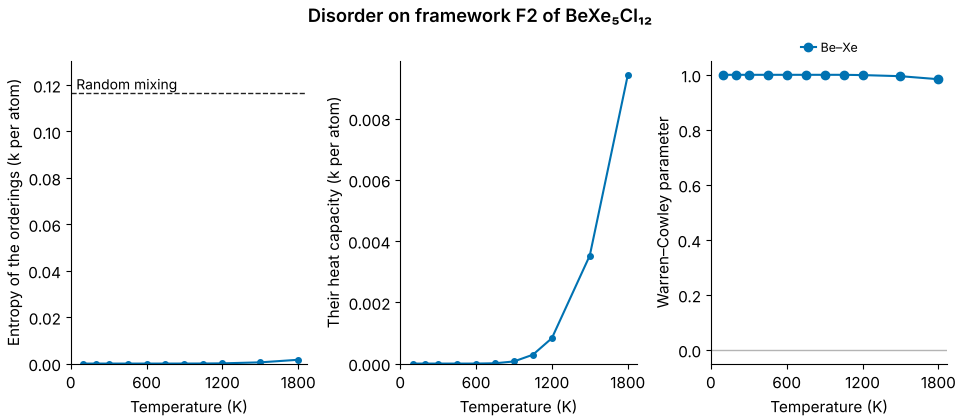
The orderings of framework F2 in equilibrium, without vibrations. Their entropy is 0.000 k per atom at 300 K and 0.000 at 900 K, against 0.116 for random mixing. A negative Warren–Cowley parameter means that unlike neighbours are commoner than by chance; up to 100% of the weight is on orderings that left the framework.

The lowest ordering of F2:
P1; a 10.504, b 10.683, c 12.750, α 82.4, β 76.6, γ 80.0
Be 0.579 0.902 0.368
Be 0.653 0.891 0.552
Xe 0.454 0.622 0.870
Xe 0.368 0.449 0.208
Xe 0.813 0.161 0.004
Xe 0.538 0.911 0.084
Xe 0.081 0.666 0.056
Xe 0.054 0.423 0.797
Xe 0.993 0.518 0.433
Xe 0.084 0.974 0.200
Xe 0.363 0.432 0.527
Xe 0.911 0.172 0.596
Cl 0.866 0.828 0.593
Cl 0.702 0.873 0.217
Cl 0.413 0.219 0.177
Cl 0.623 0.569 0.988
Cl 0.128 0.302 0.059
Cl 0.759 0.483 0.715
Cl 0.708 0.359 0.227
Cl 0.205 0.037 0.750
Cl 0.377 0.289 0.833
Cl 0.393 0.949 0.958
Cl 0.652 0.035 0.438
Cl 0.395 0.936 0.366
Cl 0.550 0.236 0.876
Cl 0.051 0.322 0.214
Cl 0.964 0.875 0.822
Cl 0.624 0.458 0.636
Cl 0.578 0.905 0.700
Cl 0.329 0.675 0.248
Cl 0.021 0.855 0.472
Cl 0.291 0.676 0.755
Cl 0.275 0.999 0.596
Cl 0.701 0.520 0.293
Cl 0.830 0.755 0.876
Cl 0.630 0.748 0.475
Be has 3 or 4 Cl at 1.88–2.11 Å; Xe has 0 or 2 Cl at 2.40–2.64 Å; Cl–Cl contacts of 1.99–2.00 Å.
Volume 37.89 Å³/atom. Energy +146.3 meV/atom.

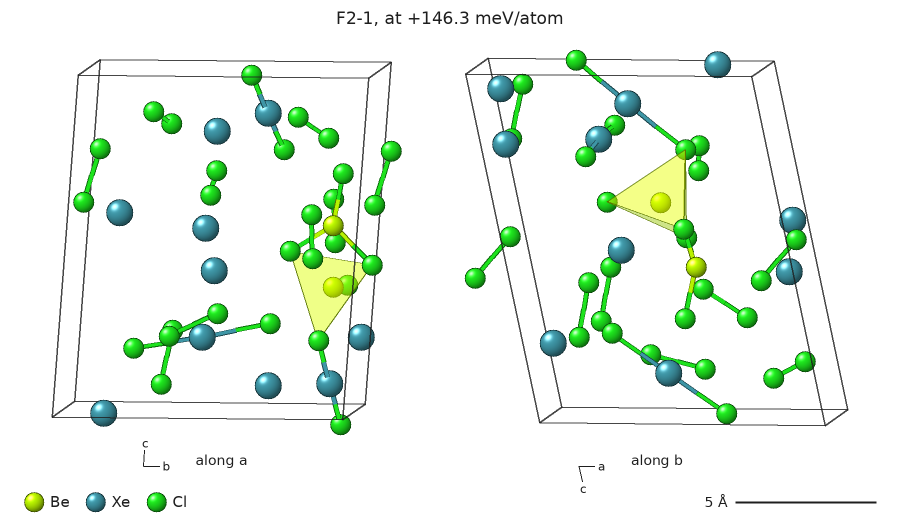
F2-1, at +146.3 meV/atom, seen along a (left) and along b (right), with its conventional cell outlined. Polyhedra are drawn round Be where four to nine neighbours enclose it.

The special quasirandom structure of F2, relaxed:
P1; a 9.367, b 10.888, c 12.803, α 82.9, β 79.4, γ 89.7
Be 0.461 0.057 0.681
Be 0.896 0.562 0.570
Xe 0.564 0.575 0.152
Xe 0.584 0.391 0.735
Xe 0.155 0.108 0.051
Xe 0.559 0.900 0.920
Xe 0.851 0.631 0.849
Xe 0.968 0.427 0.132
Xe 0.374 0.883 0.236
Xe 0.961 0.105 0.792
Xe 0.689 0.304 0.418
Xe 0.108 0.157 0.405
Cl 0.998 0.709 0.510
Cl 0.360 0.925 0.800
Cl 0.485 0.229 0.872
Cl 0.448 0.518 0.003
Cl 0.863 0.269 0.907
Cl 0.189 0.519 0.314
Cl 0.198 0.443 0.835
Cl 0.769 0.018 0.266
Cl 0.615 0.226 0.113
Cl 0.740 0.884 0.033
Cl 0.338 0.177 0.630
Cl 0.666 0.055 0.659
Cl 0.436 0.234 0.224
Cl 0.963 0.406 0.614
Cl 0.019 0.773 0.159
Cl 0.318 0.475 0.420
Cl 0.306 0.791 0.526
Cl 0.677 0.581 0.593
Cl 0.043 0.936 0.687
Cl 0.674 0.645 0.296
Cl 0.852 0.896 0.368
Cl 0.255 0.583 0.718
Cl 0.146 0.749 0.020
Cl 0.494 0.876 0.527
Be has 3 Cl at 1.87–2.06 Å; Xe has 0 or 2 Cl at 2.39–2.62 Å; Cl–Cl contacts of 1.99–2.00 Å.
Volume 35.37 Å³/atom. Energy +180.4 meV/atom.

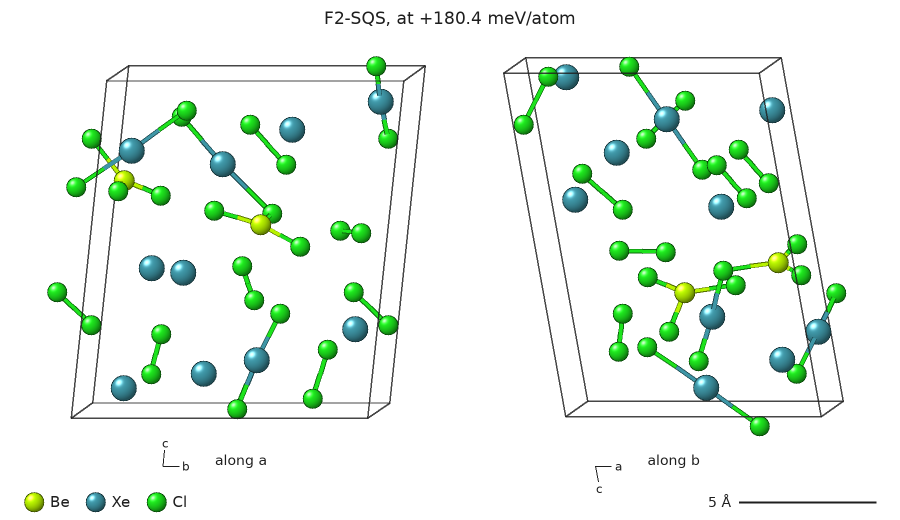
F2-SQS, at +180.4 meV/atom, seen along a (left) and along b (right), with its conventional cell outlined.

## Competing phases

13 phases of these elements were relaxed in the same potential. They are known or predicted structures, some with an element swapped. The lowest mixture of them with the composition BeXe5Cl12, by shares of the atoms, with formation energies in eV per atom:
0.5556 of Cl2 (Cmce), 0.0000
0.2778 of Xe (Fm-3m), -0.0001
0.1667 of BeCl2 (I41/acd), -1.6132
The mixture's formation energy is -0.2689 and that of the lowest state of BeXe5Cl12 is -0.2492 eV per atom, so the crystal lies 19.7 meV/atom above the mixture at 0 K, without zero-point energy. At 0 K in this potential, BeXe5Cl12 is unstable against decomposition into Cl2, Xe and BeCl2. A competing phase that the list lacks would raise that height.

Other phases, with the space group that each started in, its formation energy in eV per atom and its height in meV per atom above that mixture's plane:
Xe (P63/mmc) 0.000, 0
BeCl2 (Ibam) -1.595, +18
BeCl2 (I-43m) -1.571, +42
BeCl2 (P3221) -1.566, +47
Cl2 (P42/ncm) 0.080, +80
Be (P63/mmc) 0.000, +4840
Be (P42/mnm) 0.054, +4893
Be (Im-3m) 0.099, +4938

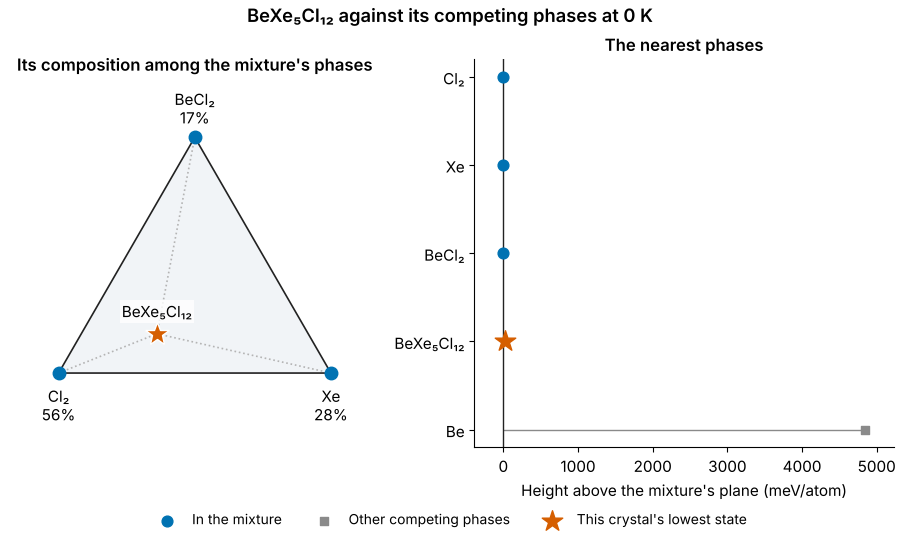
At 0 K the lowest state of BeXe5Cl12 lies 19.7 meV/atom above the lowest mixture of the competing phases that were tried, which by shares of the atoms is 56% Cl2, 28% Xe and 17% BeCl2. On the right, the lowest form of each nearby phase is set against a plane through the mixture's energies.

## The polymorphs against temperature

A polymorph is one ordered structure, or one framework with all its orderings, and states of nearly the same structure count as one. Its free energy is its static energy, with the free energy of its own orderings if it has any, plus harmonic vibrations, which for a framework are interpolated between those of up to three orderings. The symmetry copies of a framework's lowest ordering don't count as entropy in it, though some may remain where its symmetry wasn't found. Polymorphs don't mix: at each temperature the crystal takes the one of lowest free energy. The harmonic estimate flatters floppy frameworks, above all when hot, and knows nothing of melting. Orderings are worked out for only a few frameworks at most, so any other polymorph has no entropy of mixing, and its free energy is an upper bound.

The polymorphs in order of free energy at 300 K, with the space group (at a tolerance of its own, so it can differ from the other tables') and the volume in Å³/atom of the lowest state, and the energy in meV per atom above the products: static, and then the free energy at 100, 300, 600 and 900 K:
S14, P1, 36.70: +20.7; +15.1, +81.8, +258.1, +439.2
S42, P1, 36.93: +21.4; +15.6, +81.8, +257.5, +438.0
S61, P1, 36.85: +21.8; +15.8, +82.0, +257.4, +437.8
S15, P1, 36.59: +20.8; +15.3, +82.6, +259.7, +441.6
S199, P1, 37.19: +23.3; +17.1, +82.7, +257.4, +436.8
S73, P1, 36.88: +22.0; +16.2, +82.8, +258.8, +439.7
S51, P1, 36.76: +21.6; +16.0, +82.9, +259.4, +440.7
S17, P1, 36.63: +20.5; +15.5, +82.9, +260.3, +442.6 (its lowest state is S9)
S31, P1, 36.88: +21.2; +15.8, +82.9, +259.9, +441.7
S21, P1, 36.73: +20.9; +15.6, +83.0, +260.4, +442.5
S115, P1, 37.03: +22.4; +16.7, +83.1, +259.1, +439.9
S28, P1, 36.89: +21.1; +15.8, +83.2, +260.5, +442.6 (its lowest state is S27)
S150, P1, 37.17: +22.7; +16.9, +83.3, +259.0, +439.6
S305, P1, 37.77: +24.2; +18.0, +83.3, +257.6, +436.7 (soft modes, so its free energy is rough)
S2, P1, 36.51: +19.7; +14.9, +83.3, +262.3, +446.1
S5, P1, 36.75: +20.2; +15.3, +83.4, +261.8, +445.1
S322, P1, 37.40: +24.5; +18.2, +83.5, +257.8, +437.0 (soft modes, so its free energy is rough)
S7, P1, 36.73: +20.4; +15.4, +83.6, +262.1, +445.4
S11, P1, 36.66: +20.6; +15.6, +83.7, +262.0, +445.2
S8, P1, 36.40: +20.5; +15.6, +83.8, +262.4, +445.8
S229, P1, 37.10: +23.6; +17.7, +83.9, +259.4, +439.8
S351, P1, 37.76: +24.9; +18.6, +84.0, +258.3, +437.4 (soft modes, so its free energy is rough)
F1, P1, 36.42: +19.7; +15.1, +84.1, +263.7, +448.2 (orderings of one framework)
S309, P1, 37.66: +24.3; +18.2, +84.1, +259.2, +439.1
S4, P1, 36.48: +20.1; +15.5, +84.2, +263.4, +447.5 (its lowest state is S3)
S339, P1, 37.51: +24.7; +18.5, +84.2, +259.0, +438.6
S6, P1, 36.67: +20.3; +15.7, +84.3, +263.6, +447.7
S459, P-1, 36.09: +40.0; +36.7, +108.3, +291.9, +480.2

Would BeXe5Cl12 split into other compounds? At each temperature in K, its lowest polymorph, that polymorph's free energy in meV per atom above the products', so that it splits where this is positive, and the reaction:
0 (static): S1, +19.7; BeXe5Cl12 → 10 Cl (as solid Cl2) + 5 Xe + BeCl2
100: S2, +14.9; BeXe5Cl12 → 10 Cl (as solid Cl2) + 5 Xe + BeCl2
200: S14, +20.7; BeXe5Cl12 → 10 Cl (as solid Cl2) + 5 Xe (gas) + BeCl2
300: S14, +81.8; BeXe5Cl12 → 5 Xe (gas) + BeCl2 + 5 Cl2 (gas)
450: S42, +170.9; BeXe5Cl12 → 5 Xe (gas) + BeCl2 + 5 Cl2 (gas)
600: S199, +257.4; BeXe5Cl12 → 5 Xe (gas) + BeCl2 + 5 Cl2 (gas)
750: S199, +341.7; BeXe5Cl12 → 5 Xe (gas) + BeCl2 + 5 Cl2 (gas)
900: S305, +436.7; BeXe5Cl12 → 5 Xe (gas) + 5 Cl2 (gas) + BeCl2 (gas)

In this potential, at 100 K BeXe5Cl12 is unstable, and would split into BeCl2, Cl2 and Xe; at 200 K it is unstable, and would split into BeCl2, Cl2 and Xe gas; at 300, 450, 600 and 750 K it is unstable, and would split into BeCl2, Cl2 gas and Xe gas; at 900 K it is unstable, and would split into BeCl2 gas, Cl2 gas and Xe gas. The products are the lowest mixture of the competing phases at each temperature, as ordered harmonic solids or ideal gases at 1 bar. There are no liquids, so a temperature at which a gas appears is rough. They form no solid solutions, which flatters a hot crystal. Nothing here says how fast it would split.

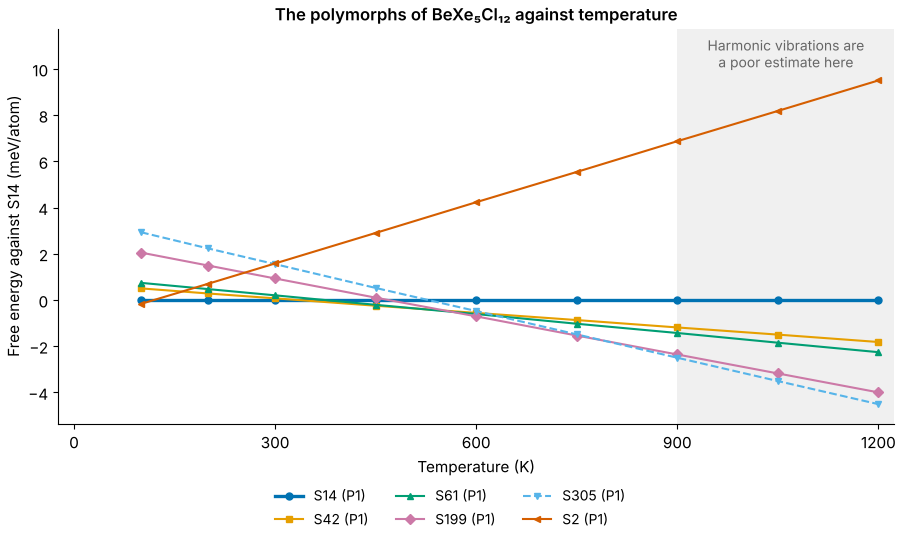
The free energies of the 6 polymorphs that come nearest to the lowest at some temperature up to 900 K, each with harmonic vibrations and any orderings of its own. The lowest is S2 at 100 K, S14 from 200 to 300 K, S42 at 450 K, S199 from 600 to 750 K and S305 at 900 K. The next is S42 at 300 K, 0.1 meV/atom higher, and S199 at 900 K, 0.1 meV/atom higher. Dashed lines are rough: S305 owes much to soft modes, where the harmonic estimate is poor.

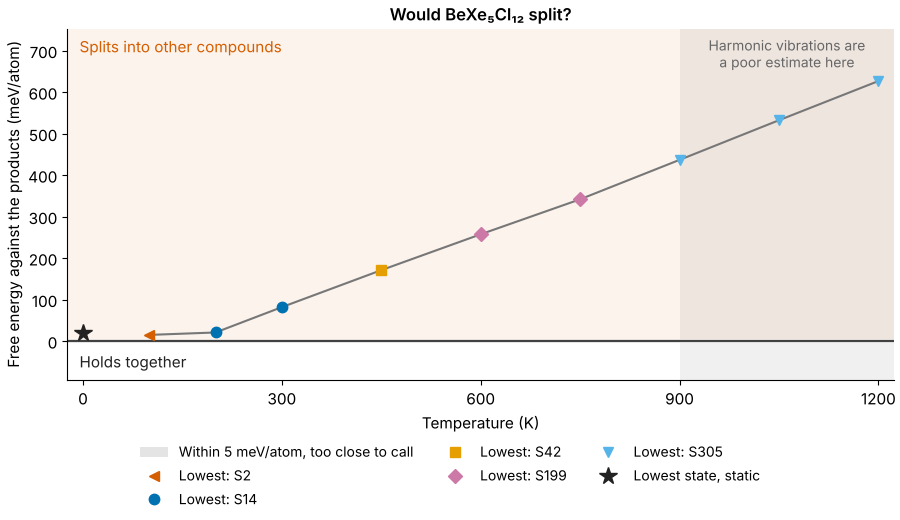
The free energy of the lowest polymorph against the lowest products at each temperature, in the learned potential with harmonic vibrations on both sides. It lies at +81.8 meV/atom at 300 K and +436.7 at 900 K. S305 owes much to soft modes, where the harmonic estimate is poor. The products are BeCl2, Cl2 gas and Xe gas at 300 K, and BeCl2 gas, Cl2 gas and Xe gas at 900 K. They form no solid solutions, and nothing is allowed to melt.
